# The vibrations of Lu2Cr3I12F3

The nominal charges in Lu2Cr3I12F3 are Lu +3, Cr +3, I -1 and F -1. These are the harmonic vibrations of its low states, in a learned interatomic potential.

## S1, at 0.0 meV/atom

Harmonic phonons, in a supercell of 80 atoms: the mean frequency is 4.17 THz and the highest 13.76 THz.
At the few wave vectors tested for instability, no mode lies below 0.3i THz.
The zero-point energy is 25.9 meV/atom. The vibrational free energy is -50.8 meV/atom at 300 K and -413.8 at 900 K, with entropies of 5.13 and 8.36 k per atom.

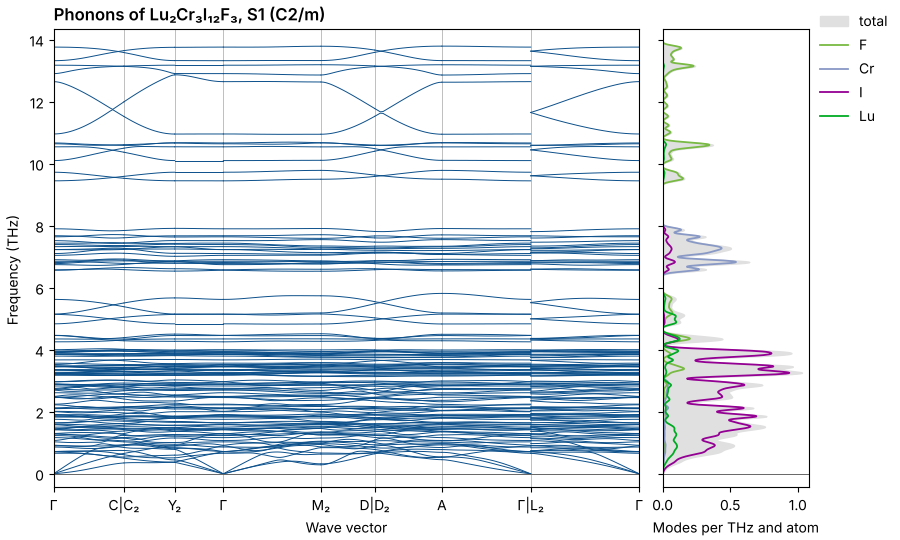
The phonon dispersion of S1, the lowest state, and its density of states by element, from finite displacements in a supercell of 320 atoms in the learned potential, with no splitting of longitudinal and transverse optical modes at Γ. No branch is imaginary. The top tenth of the frequency range, which ends near 13.8 THz, is 96% F by kinetic energy, and the lowest 15% of the modes are 74% I and 20% Lu.

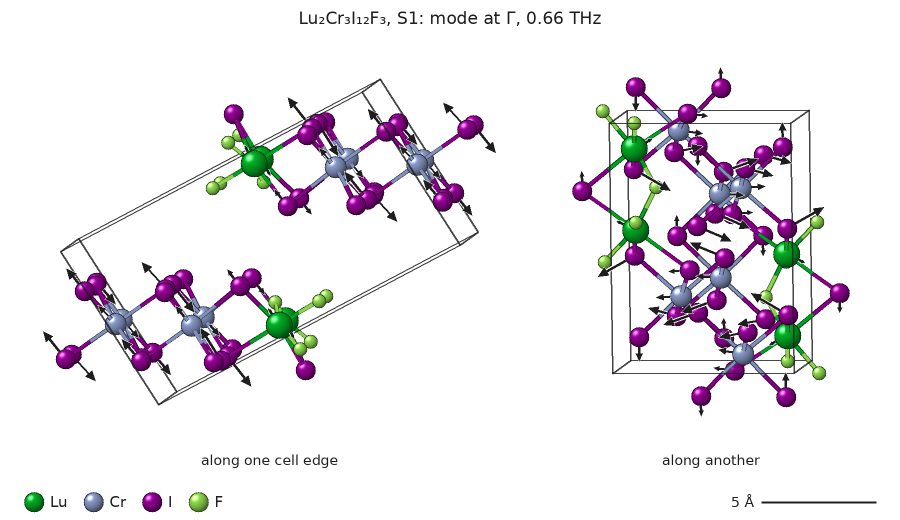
The lowest optical mode at Γ, in S1: 0.66 THz (22 cm⁻¹). By kinetic energy it is 93% I. The arrows give the atoms' displacements, much enlarged and seen along two edges of the cell. Those under 15% of the largest are left out.

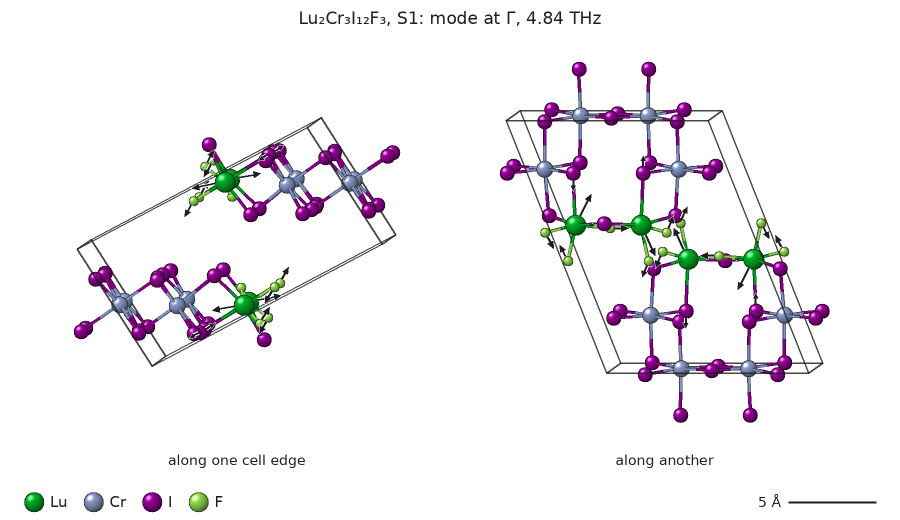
The mode at Γ in which Lu carries most of the motion, in S1: 4.84 THz (161 cm⁻¹). By kinetic energy it is 81% Lu and 13% I. The arrows give the atoms' displacements, much enlarged and seen along two edges of the cell. Those under 15% of the largest are left out.

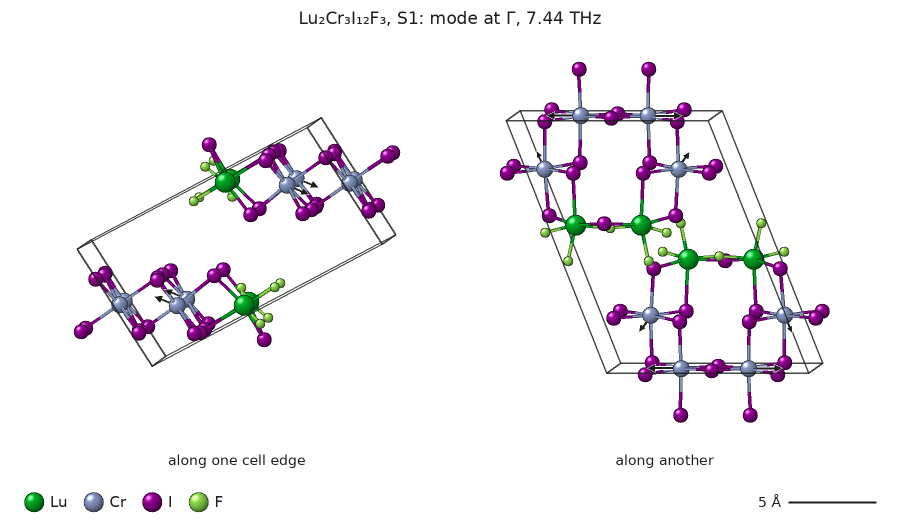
The mode at Γ in which Cr carries most of the motion, in S1: 7.44 THz (248 cm⁻¹). By kinetic energy it is 88% Cr and 12% I. The arrows give the atoms' displacements, much enlarged and seen along two edges of the cell. Those under 15% of the largest are left out.

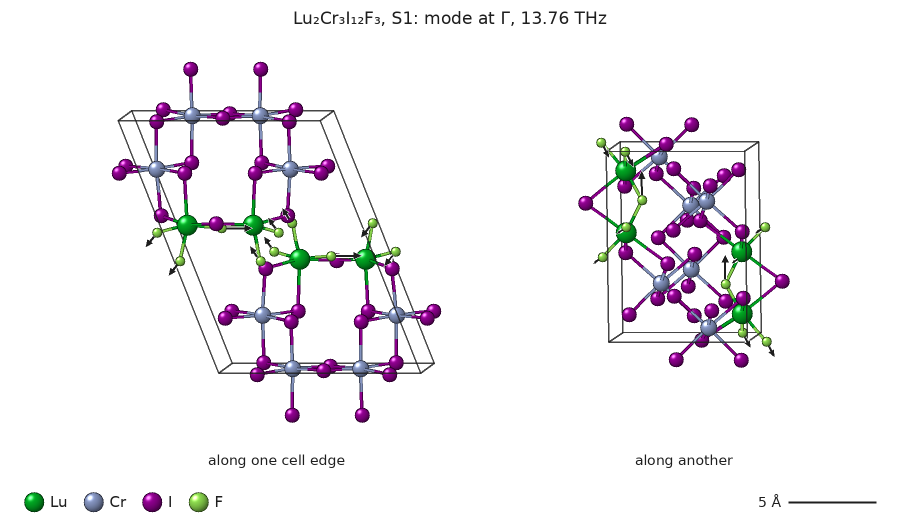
The highest mode at Γ, in S1: 13.76 THz (459 cm⁻¹). By kinetic energy it is 97% F. The arrows give the atoms' displacements, much enlarged and seen along two edges of the cell. Those under 15% of the largest are left out.

## S2, at +2.5 meV/atom

Harmonic phonons, in a supercell of 40 atoms: the mean frequency is 4.17 THz and the highest 13.78 THz.
At the few wave vectors tested for instability, no mode lies below 0.3i THz.
The zero-point energy is 25.9 meV/atom. The vibrational free energy is -50.3 meV/atom at 300 K and -412.3 at 900 K, with entropies of 5.11 and 8.34 k per atom.

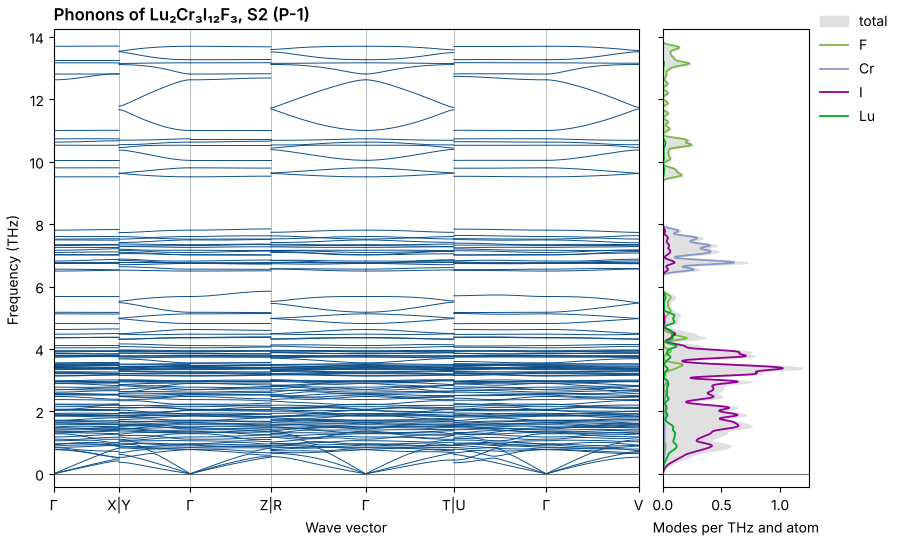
The phonon dispersion of S2, at +2.5 meV/atom, and its density of states by element, from finite displacements in a supercell of 320 atoms in the learned potential, with no splitting of longitudinal and transverse optical modes at Γ. No branch is imaginary. The top tenth of the frequency range, which ends near 13.7 THz, is 96% F by kinetic energy, and the lowest 15% of the modes are 74% I and 20% Lu.

## S3, at +4.2 meV/atom

Harmonic phonons, in a supercell of 40 atoms: the mean frequency is 4.17 THz and the highest 13.63 THz.
At the few wave vectors tested for instability, no mode lies below 0.3i THz.
The zero-point energy is 25.8 meV/atom. The vibrational free energy is -50.7 meV/atom at 300 K and -413.7 at 900 K, with entropies of 5.13 and 8.35 k per atom.

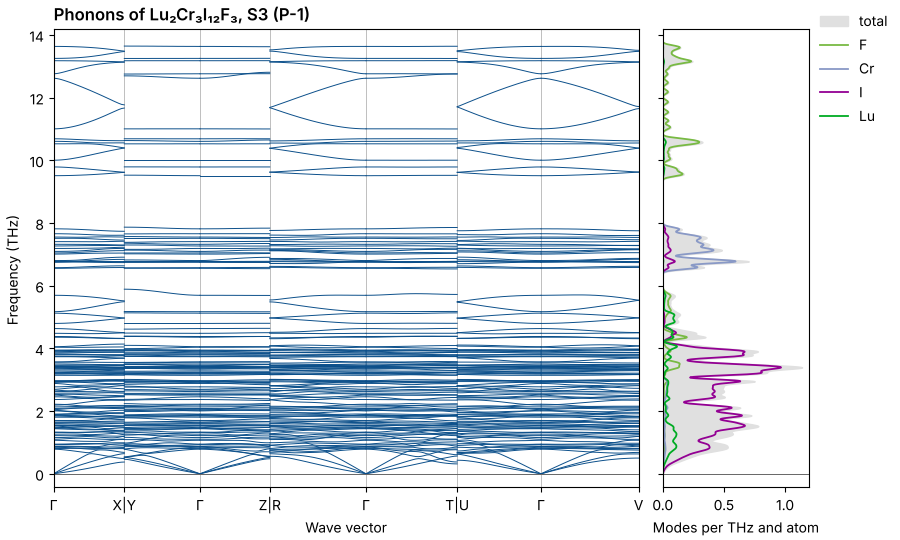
The phonon dispersion of S3, at +4.2 meV/atom, and its density of states by element, from finite displacements in a supercell of 320 atoms in the learned potential, with no splitting of longitudinal and transverse optical modes at Γ. No branch is imaginary. The top tenth of the frequency range, which ends near 13.7 THz, is 96% F by kinetic energy, and the lowest 15% of the modes are 74% I and 19% Lu.
